# Valence photoemission: Os5Pd3, polymorph S1

Os5Pd3 is treated as an alloy, with no charges.

An X-ray ejects a valence electron from close to a nucleus, where its orbital is much as in the free atom. So the spectrum is the density of filled states, with each element's s, p, d and f parts weighted by that atomic shell's cross-section: I(E) = Σ (σ/s) × D(E), with s the share that is explained below. The weights fall at different rates as the photons harden, so two photon energies tell the orbitals apart.

The states are from r²SCAN, at a cutoff of 500 eV, on the structure that r²SCAN+rVV10 relaxed, and are repeated in LAK, a meta-GGA of another design, for an error bar. Their energies are Kohn–Sham levels, which put localised bands at too small a binding energy. Spin–orbit splitting, satellites, lifetimes and the angle of emission are left out. Spectra are broadened to 0.6 eV at half height.

A cross-section is for a whole electron, while D(E) counts only the part of each state that lies inside the atoms' spheres. So each cross-section is divided by the share of the free atom's orbital that lies inside the same sphere. That is rough where the share is small, as for a cation's empty outer shells.

Nothing bound by more than 34 eV is shown.

Polymorph S1 has the space group R3m and 16 atoms in its cell. Taken as metals: Os5Pd3, Os, Pd.

For reference, Os and Pd are relaxed in the same way and put through the same calculation. They made up the lowest mixture of competing phases at 0 K in the learned potential of the structure search. DFT may favour another mixture, so a sample that split could hold other phases, with other spectra.

The cross-sections are calculated for free atoms in their ground configurations, in the Hartree–Fock–Slater model, without relativity. For each electron of a shell l they are σ = (4π²αω/3)[l R(l − 1)² + (l + 1) R(l + 1)²]/(2l + 1), with R the radial dipole integral to the continuum. Each orbital is given the cross-section of the element's outermost shell of that kind. Where the filled s or p shell beneath is in the valence too, states within 6 eV of that deep band's peak are given the deep shell's cross-section instead. A d or f part with no such shell in the valence is mostly the neighbours' tails, and gets no weight.

| Shell | Level in the free atom (eV) | Barns per electron at 1.5 keV | Barns per electron at 6 keV | Radius set for the sphere (Å) | Share inside it |
| --- | --- | --- | --- | --- | --- |
| Pd 5s | -5.5 | 189 | 12.7 | 1.39 | 0.24 |
| Pd 5p | -3.1 | 56.7 | 2.26 | 1.39 | 0.0542 |
| Pd 4d | -8.0 | 1670 | 18.5 | 1.39 | 0.926 |
| Os 6s | -7.1 | 304 | 23.4 | 1.44 | 0.36 |
| Os 6p | -3.5 | 122 | 8.36 | 1.44 | 0.11 |
| Os 5d | -12.0 | 2050 | 68.9 | 1.44 | 0.927 |

## Os5Pd3, polymorph S1

In r²SCAN, on a 16×16×1 mesh, the Fermi level is at 11.6305 eV. The settings and the last cycles are below, and then, as a sample of VASP's projections, those of the highest filled band at the first k-point. The atoms are 6 Pd, 10 Os, in that order.

```
ENCUT = 500
ISMEAR = 0
SIGMA = 0.1
METAGGA = R2SCAN
LORBIT = 1
RWIGS = 1.39 1.44

       N       E                     dE             d eps       ncg     rms          rms(c)
DAV:  42    -0.669368194841E+03    0.10166E-03   -0.29673E-04 13076   0.862E-02    0.463E-02
DAV:  43    -0.669368207147E+03   -0.12305E-04   -0.67586E-05 22068   0.270E-02
   1 F= -.66936821E+03 E0= -.66932669E+03  d E =-.830275E-01

band   145 # energy   11.38666797 # occ.  1.99943659
ion      s     py     pz     px    dxy    dyz    dz2    dxz  x2-y2  fy3x2   fxyz   fyz2    fz3   fxz2   fzx2    fx3    tot
    1  0.000  0.000  0.000  0.000  0.005  0.204  0.000  0.092  0.012  0.000  0.000  0.000  0.000  0.000  0.000  0.000  0.312
    2  0.000  0.000  0.000  0.000  0.001  0.012  0.000  0.006  0.003  0.000  0.000  0.000  0.000  0.000  0.000  0.000  0.022
    3  0.000  0.000  0.000  0.000  0.003  0.119  0.000  0.054  0.006  0.000  0.000  0.000  0.000  0.000  0.000  0.000  0.182
    4  0.000  0.000  0.000  0.000  0.005  0.188  0.000  0.084  0.010  0.000  0.000  0.000  0.000  0.000  0.000  0.000  0.287
    5  0.000  0.000  0.000  0.000  0.002  0.076  0.000  0.034  0.004  0.000  0.000  0.000  0.000  0.000  0.000  0.000  0.116
    6  0.000  0.000  0.000  0.000  0.000  0.000  0.000  0.000  0.001  0.000  0.000  0.000  0.000  0.000  0.000  0.000  0.002
    7  0.000  0.000  0.000  0.000  0.000  0.002  0.000  0.001  0.001  0.000  0.000  0.000  0.000  0.000  0.000  0.000  0.004
    8  0.000  0.000  0.000  0.000  0.001  0.001  0.000  0.000  0.001  0.000  0.000  0.000  0.000  0.000  0.000  0.000  0.003
    9  0.000  0.000  0.000  0.000  0.000  0.001  0.000  0.000  0.001  0.000  0.000  0.000  0.000  0.000  0.000  0.000  0.003
   10  0.000  0.000  0.000  0.000  0.000  0.005  0.000  0.002  0.000  0.000  0.000  0.000  0.000  0.000  0.000  0.000  0.007
   11  0.000  0.000  0.000  0.000  0.000  0.000  0.000  0.000  0.001  0.000  0.000  0.000  0.000  0.000  0.000  0.000  0.002
   12  0.000  0.000  0.000  0.000  0.000  0.000  0.000  0.000  0.001  0.000  0.000  0.000  0.000  0.000  0.000  0.000  0.002
   13  0.000  0.000  0.000  0.000  0.000  0.004  0.000  0.002  0.000  0.000  0.000  0.000  0.000  0.000  0.000  0.000  0.007
   14  0.000  0.000  0.000  0.000  0.000  0.003  0.000  0.001  0.001  0.000  0.000  0.000  0.000  0.000  0.000  0.000  0.005
   15  0.000  0.000  0.000  0.000  0.000  0.002  0.000  0.001  0.000  0.000  0.000  0.000  0.000  0.000  0.000  0.000  0.004
   16  0.000  0.000  0.000  0.000  0.000  0.005  0.000  0.002  0.000  0.000  0.000  0.000  0.000  0.000  0.000  0.000  0.008
tot    0.000  0.000  0.000  0.000  0.018  0.624  0.000  0.281  0.041  0.000  0.000  0.001  0.000  0.000  0.001  0.000  0.966
```

In LAK, on a 16×16×1 mesh, the Fermi level is at 11.9362 eV. The settings and the last cycles are below, and then, as a sample of VASP's projections, those of the highest filled band at the first k-point. The atoms are 6 Pd, 10 Os, in that order.

```
ENCUT = 500
ISMEAR = 0
SIGMA = 0.1
METAGGA = LAK
LORBIT = 1
RWIGS = 1.39 1.44

       N       E                     dE             d eps       ncg     rms          rms(c)
DAV:  84     0.633788401593E+03    0.18372E-03   -0.21773E-04 23476   0.572E-02    0.175E-01
DAV:  85     0.633788404004E+03    0.24102E-05   -0.60360E-05 14700   0.452E-02
   1 F= 0.63378840E+03 E0= 0.63382938E+03  d E =-.819537E-01

band   145 # energy   11.74412158 # occ.  1.99340628
ion      s     py     pz     px    dxy    dyz    dz2    dxz  x2-y2  fy3x2   fxyz   fyz2    fz3   fxz2   fzx2    fx3    tot
    1  0.021  0.000  0.007  0.000  0.000  0.000  0.022  0.000  0.000  0.000  0.000  0.000  0.000  0.000  0.000  0.000  0.051
    2  0.000  0.000  0.060  0.000  0.000  0.000  0.000  0.000  0.000  0.000  0.000  0.000  0.001  0.000  0.000  0.000  0.062
    3  0.006  0.000  0.043  0.000  0.000  0.000  0.006  0.000  0.000  0.000  0.000  0.000  0.001  0.000  0.000  0.000  0.056
    4  0.022  0.000  0.007  0.000  0.000  0.000  0.023  0.000  0.000  0.000  0.000  0.000  0.000  0.000  0.000  0.000  0.051
    5  0.006  0.000  0.043  0.000  0.000  0.000  0.006  0.000  0.000  0.000  0.000  0.000  0.001  0.000  0.000  0.000  0.056
    6  0.000  0.000  0.060  0.000  0.000  0.000  0.000  0.000  0.000  0.000  0.000  0.000  0.001  0.000  0.000  0.000  0.062
    7  0.001  0.000  0.001  0.000  0.000  0.000  0.002  0.000  0.000  0.000  0.000  0.000  0.000  0.000  0.000  0.000  0.004
    8  0.002  0.000  0.034  0.000  0.000  0.000  0.003  0.000  0.000  0.000  0.000  0.000  0.001  0.000  0.000  0.000  0.040
    9  0.002  0.000  0.016  0.000  0.000  0.000  0.002  0.000  0.000  0.000  0.000  0.000  0.001  0.000  0.000  0.000  0.021
   10  0.001  0.000  0.006  0.000  0.000  0.000  0.002  0.000  0.000  0.000  0.000  0.000  0.000  0.000  0.000  0.000  0.009
   11  0.002  0.000  0.034  0.000  0.000  0.000  0.003  0.000  0.000  0.000  0.000  0.000  0.001  0.000  0.000  0.000  0.040
   12  0.001  0.000  0.001  0.000  0.000  0.000  0.002  0.000  0.000  0.000  0.000  0.000  0.000  0.000  0.000  0.000  0.004
   13  0.001  0.000  0.006  0.000  0.000  0.000  0.002  0.000  0.000  0.000  0.000  0.000  0.000  0.000  0.000  0.000  0.009
   14  0.002  0.000  0.016  0.000  0.000  0.000  0.002  0.000  0.000  0.000  0.000  0.000  0.001  0.000  0.000  0.000  0.021
   15  0.001  0.000  0.056  0.000  0.000  0.000  0.002  0.000  0.000  0.000  0.000  0.000  0.003  0.000  0.000  0.000  0.061
   16  0.001  0.000  0.056  0.000  0.000  0.000  0.002  0.000  0.000  0.000  0.000  0.000  0.003  0.000  0.000  0.000  0.061
tot    0.070  0.000  0.444  0.000  0.000  0.000  0.078  0.000  0.000  0.000  0.000  0.000  0.015  0.000  0.000  0.000  0.607
```

The filled states of r²SCAN, per eV and atom, summed from VASP's projections with a Gaussian of standard deviation 0.15 eV, and the two spectra in barns per eV and atom, are below. Rows with next to no filled states are left out.

| Binding energy (eV) | Pd s | Pd p | Pd d | Os s | Os p | Os d | Os f | At 1.5 keV | At 6 keV |
| --- | --- | --- | --- | --- | --- | --- | --- | --- | --- |
| -0.4 | 0.000 | 0.000 | 0.005 | 0.000 | 0.000 | 0.003 | 0.000 | 124 | 2.5 |
| -0.2 | 0.001 | 0.001 | 0.072 | 0.000 | 0.002 | 0.036 | 0.001 | 433 | 8.7 |
| 0.0 | 0.003 | 0.004 | 0.336 | 0.001 | 0.009 | 0.153 | 0.005 | 974 | 19.6 |
| 0.2 | 0.004 | 0.008 | 0.613 | 0.003 | 0.019 | 0.274 | 0.009 | 1510 | 30.8 |
| 0.4 | 0.005 | 0.010 | 0.635 | 0.003 | 0.024 | 0.348 | 0.011 | 1770 | 36.9 |
| 0.6 | 0.005 | 0.011 | 0.550 | 0.003 | 0.023 | 0.322 | 0.010 | 1770 | 37.7 |
| 0.8 | 0.005 | 0.012 | 0.517 | 0.003 | 0.028 | 0.287 | 0.009 | 1720 | 37.3 |
| 1.0 | 0.005 | 0.014 | 0.541 | 0.004 | 0.037 | 0.326 | 0.011 | 1750 | 38.8 |
| 1.2 | 0.005 | 0.015 | 0.546 | 0.005 | 0.042 | 0.354 | 0.012 | 1820 | 41.3 |
| 1.4 | 0.007 | 0.018 | 0.543 | 0.005 | 0.045 | 0.367 | 0.011 | 1900 | 44.1 |
| 1.6 | 0.007 | 0.020 | 0.529 | 0.006 | 0.053 | 0.414 | 0.012 | 2010 | 48.4 |
| 1.8 | 0.008 | 0.022 | 0.523 | 0.009 | 0.068 | 0.497 | 0.014 | 2170 | 54.2 |
| 2.0 | 0.010 | 0.026 | 0.553 | 0.011 | 0.078 | 0.566 | 0.014 | 2350 | 59.6 |
| 2.2 | 0.011 | 0.029 | 0.605 | 0.011 | 0.076 | 0.588 | 0.014 | 2510 | 63.2 |
| 2.4 | 0.012 | 0.030 | 0.659 | 0.012 | 0.070 | 0.586 | 0.014 | 2640 | 65.6 |
| 2.6 | 0.013 | 0.030 | 0.706 | 0.014 | 0.065 | 0.630 | 0.014 | 2740 | 67.8 |
| 2.8 | 0.014 | 0.030 | 0.703 | 0.016 | 0.060 | 0.662 | 0.015 | 2760 | 68.4 |
| 3.0 | 0.012 | 0.027 | 0.636 | 0.016 | 0.056 | 0.626 | 0.014 | 2680 | 67 |
| 3.2 | 0.011 | 0.026 | 0.614 | 0.014 | 0.059 | 0.605 | 0.013 | 2590 | 65.4 |
| 3.4 | 0.012 | 0.025 | 0.582 | 0.013 | 0.059 | 0.617 | 0.013 | 2530 | 65.1 |
| 3.6 | 0.011 | 0.024 | 0.524 | 0.012 | 0.063 | 0.673 | 0.015 | 2440 | 63.5 |
| 3.8 | 0.011 | 0.024 | 0.481 | 0.011 | 0.058 | 0.607 | 0.013 | 2200 | 57 |
| 4.0 | 0.012 | 0.022 | 0.438 | 0.008 | 0.041 | 0.389 | 0.009 | 1890 | 47.3 |
| 4.2 | 0.019 | 0.022 | 0.445 | 0.008 | 0.035 | 0.293 | 0.007 | 1740 | 42.2 |
| 4.4 | 0.032 | 0.023 | 0.509 | 0.010 | 0.045 | 0.358 | 0.009 | 1850 | 45 |
| 4.6 | 0.047 | 0.023 | 0.556 | 0.014 | 0.060 | 0.449 | 0.011 | 2030 | 50.9 |
| 4.8 | 0.057 | 0.020 | 0.524 | 0.015 | 0.065 | 0.497 | 0.011 | 2080 | 54 |
| 5.0 | 0.062 | 0.016 | 0.443 | 0.015 | 0.062 | 0.487 | 0.010 | 1930 | 52.3 |
| 5.2 | 0.052 | 0.011 | 0.299 | 0.014 | 0.052 | 0.442 | 0.009 | 1670 | 47.7 |
| 5.4 | 0.039 | 0.007 | 0.166 | 0.017 | 0.046 | 0.410 | 0.007 | 1430 | 44 |
| 5.6 | 0.040 | 0.008 | 0.107 | 0.026 | 0.051 | 0.456 | 0.007 | 1300 | 42.5 |
| 5.8 | 0.037 | 0.007 | 0.077 | 0.031 | 0.048 | 0.448 | 0.007 | 1190 | 40.4 |
| 6.0 | 0.029 | 0.005 | 0.044 | 0.029 | 0.039 | 0.366 | 0.005 | 1050 | 36.6 |
| 6.2 | 0.023 | 0.003 | 0.025 | 0.032 | 0.034 | 0.350 | 0.004 | 954 | 34.1 |
| 6.4 | 0.016 | 0.002 | 0.016 | 0.040 | 0.032 | 0.356 | 0.004 | 947 | 34.4 |
| 6.6 | 0.015 | 0.002 | 0.011 | 0.059 | 0.034 | 0.403 | 0.005 | 989 | 36.4 |
| 6.8 | 0.011 | 0.002 | 0.009 | 0.072 | 0.033 | 0.427 | 0.005 | 1000 | 37.4 |
| 7.0 | 0.006 | 0.001 | 0.008 | 0.082 | 0.030 | 0.367 | 0.004 | 954 | 36.2 |
| 7.2 | 0.004 | 0.001 | 0.007 | 0.104 | 0.032 | 0.352 | 0.003 | 865 | 33.5 |
| 7.4 | 0.002 | 0.001 | 0.005 | 0.092 | 0.025 | 0.271 | 0.002 | 751 | 29.7 |
| 7.6 | 0.002 | 0.001 | 0.004 | 0.103 | 0.023 | 0.230 | 0.002 | 646 | 26.4 |
| 7.8 | 0.002 | 0.001 | 0.003 | 0.123 | 0.027 | 0.203 | 0.001 | 544 | 23 |
| 8.0 | 0.001 | 0.000 | 0.001 | 0.095 | 0.019 | 0.144 | 0.001 | 405 | 17.7 |
| 8.2 | 0.002 | 0.000 | 0.001 | 0.067 | 0.013 | 0.059 | 0.000 | 253 | 11.8 |
| 8.4 | 0.001 | 0.000 | 0.001 | 0.059 | 0.013 | 0.022 | 0.000 | 146 | 7.61 |
| 8.6 | 0.001 | 0.000 | 0.000 | 0.050 | 0.010 | 0.012 | 0.000 | 91.8 | 5.37 |
| 8.8 | 0.001 | 0.000 | 0.000 | 0.043 | 0.008 | 0.007 | 0.000 | 66.6 | 4.19 |
| 9.0 | 0.001 | 0.000 | 0.000 | 0.037 | 0.007 | 0.004 | 0.000 | 53.1 | 3.49 |
| 9.2 | 0.001 | 0.000 | 0.000 | 0.034 | 0.005 | 0.003 | 0.000 | 45.9 | 3.11 |
| 9.4 | 0.001 | 0.000 | 0.000 | 0.038 | 0.006 | 0.003 | 0.000 | 41.4 | 2.87 |
| 9.6 | 0.000 | 0.000 | 0.000 | 0.032 | 0.004 | 0.002 | 0.000 | 35.6 | 2.51 |
| 9.8 | 0.000 | 0.000 | 0.000 | 0.023 | 0.003 | 0.001 | 0.000 | 29.9 | 2.15 |
| 10.0 | 0.000 | 0.000 | 0.000 | 0.028 | 0.003 | 0.001 | 0.000 | 26.8 | 1.95 |
| 10.2 | 0.000 | 0.000 | 0.000 | 0.024 | 0.002 | 0.000 | 0.000 | 24 | 1.77 |
| 10.4 | 0.000 | 0.000 | 0.000 | 0.020 | 0.002 | 0.000 | 0.000 | 20.4 | 1.52 |
| 10.6 | 0.000 | 0.000 | 0.000 | 0.018 | 0.001 | 0.000 | 0.000 | 17.1 | 1.29 |
| 10.8 | 0.000 | 0.000 | 0.000 | 0.016 | 0.001 | 0.000 | 0.000 | 14.1 | 1.06 |
| 11.0 | 0.000 | 0.000 | 0.000 | 0.012 | 0.000 | 0.000 | 0.000 | 10.6 | 0.805 |
| 11.2 | 0.000 | 0.000 | 0.000 | 0.008 | 0.000 | 0.000 | 0.000 | 6.78 | 0.518 |

The peaks at 1.5 keV are below. A peak's place in LAK is the energy that has the same share of the electrons above it.

| Phase | Binding energy (eV) | In LAK (eV) | Height (b/eV per atom) | Made of |
| --- | --- | --- | --- | --- |
| S1 | 2.7 ± <0.1 | 2.7 | 2760 | Os d 51%, Pd d 45% |
| S1 | 4.8 ± <0.1 | 4.8 | 2080 | Os d 50%, Pd d 43% |

## Os, a competing phase

In r²SCAN, on a 16×16×9 mesh, the Fermi level is at 13.6756 eV. The settings and the last cycles are below, and then, as a sample of VASP's projections, those of the highest filled band at the first k-point. The atoms are 2 Os, in that order.

```
ENCUT = 500
ISMEAR = 0
SIGMA = 0.1
METAGGA = R2SCAN
LORBIT = 1
RWIGS = 1.44

       N       E                     dE             d eps       ncg     rms          rms(c)
DAV:   7    -0.108178161384E+03    0.44501E-05   -0.32190E-07  3954   0.520E-03    0.180E-03
DAV:   8    -0.108178161022E+03    0.36213E-06   -0.20808E-08  3898   0.119E-03
   1 F= -.10817816E+03 E0= -.10817584E+03  d E =-.464963E-02

band    18 # energy   13.62149478 # occ.  1.55560060
ion      s     py     pz     px    dxy    dyz    dz2    dxz  x2-y2  fy3x2   fxyz   fyz2    fz3   fxz2   fzx2    fx3    tot
    1  0.000  0.000  0.312  0.000  0.000  0.000  0.000  0.000  0.000  0.000  0.000  0.000  0.013  0.000  0.000  0.000  0.325
    2  0.000  0.000  0.312  0.000  0.000  0.000  0.000  0.000  0.000  0.000  0.000  0.000  0.013  0.000  0.000  0.000  0.325
tot    0.000  0.000  0.625  0.000  0.000  0.000  0.000  0.000  0.000  0.000  0.000  0.000  0.026  0.000  0.000  0.000  0.650
```

In LAK, on a 16×16×9 mesh, the Fermi level is at 13.9355 eV. The settings and the last cycles are below, and then, as a sample of VASP's projections, those of the highest filled band at the first k-point. The atoms are 2 Os, in that order.

```
ENCUT = 500
ISMEAR = 0
SIGMA = 0.1
METAGGA = LAK
LORBIT = 1
RWIGS = 1.44

       N       E                     dE             d eps       ncg     rms          rms(c)
DAV:   7     0.955478879899E+02   -0.21433E-05   -0.11387E-06  5060   0.105E-02    0.153E-03
DAV:   8     0.955478873684E+02   -0.62151E-06   -0.21603E-07  3898   0.400E-03
   1 F= 0.95547887E+02 E0= 0.95550322E+02  d E =-.486976E-02

band    18 # energy   13.65256131 # occ.  1.99993688
ion      s     py     pz     px    dxy    dyz    dz2    dxz  x2-y2  fy3x2   fxyz   fyz2    fz3   fxz2   fzx2    fx3    tot
    1  0.000  0.000  0.312  0.000  0.000  0.000  0.000  0.000  0.000  0.000  0.000  0.000  0.012  0.000  0.000  0.000  0.325
    2  0.000  0.000  0.312  0.000  0.000  0.000  0.000  0.000  0.000  0.000  0.000  0.000  0.012  0.000  0.000  0.000  0.325
tot    0.000  0.000  0.624  0.000  0.000  0.000  0.000  0.000  0.000  0.000  0.000  0.000  0.025  0.000  0.000  0.000  0.649
```

The filled states of r²SCAN, per eV and atom, summed from VASP's projections with a Gaussian of standard deviation 0.15 eV, and the two spectra in barns per eV and atom, are below. Rows with next to no filled states are left out.

| Binding energy (eV) | Os s | Os p | Os d | Os f | At 1.5 keV | At 6 keV |
| --- | --- | --- | --- | --- | --- | --- |
| -0.4 | 0.000 | 0.000 | 0.003 | 0.000 | 64.2 | 2.23 |
| -0.2 | 0.000 | 0.003 | 0.045 | 0.002 | 234 | 8.14 |
| 0.0 | 0.002 | 0.013 | 0.225 | 0.008 | 554 | 19.2 |
| 0.2 | 0.003 | 0.028 | 0.454 | 0.016 | 904 | 31.4 |
| 0.4 | 0.003 | 0.031 | 0.536 | 0.019 | 1110 | 38.7 |
| 0.6 | 0.004 | 0.045 | 0.511 | 0.018 | 1150 | 40.4 |
| 0.8 | 0.005 | 0.056 | 0.444 | 0.015 | 1150 | 40.7 |
| 1.0 | 0.007 | 0.060 | 0.504 | 0.017 | 1210 | 43.4 |
| 1.2 | 0.008 | 0.070 | 0.584 | 0.020 | 1330 | 47.5 |
| 1.4 | 0.007 | 0.074 | 0.589 | 0.019 | 1450 | 52.1 |
| 1.6 | 0.009 | 0.085 | 0.660 | 0.020 | 1640 | 59.1 |
| 1.8 | 0.015 | 0.117 | 0.813 | 0.022 | 1910 | 68.9 |
| 2.0 | 0.018 | 0.132 | 0.944 | 0.024 | 2130 | 76.9 |
| 2.2 | 0.018 | 0.127 | 0.948 | 0.023 | 2230 | 80.4 |
| 2.4 | 0.019 | 0.115 | 0.941 | 0.022 | 2280 | 81.8 |
| 2.6 | 0.023 | 0.102 | 1.014 | 0.023 | 2350 | 83.6 |
| 2.8 | 0.025 | 0.095 | 1.046 | 0.024 | 2370 | 84.3 |
| 3.0 | 0.028 | 0.092 | 1.006 | 0.024 | 2320 | 82.5 |
| 3.2 | 0.024 | 0.091 | 0.924 | 0.021 | 2260 | 80.4 |
| 3.4 | 0.020 | 0.088 | 0.933 | 0.021 | 2320 | 82.5 |
| 3.6 | 0.023 | 0.108 | 1.147 | 0.026 | 2400 | 85.3 |
| 3.8 | 0.019 | 0.105 | 1.081 | 0.025 | 2170 | 77 |
| 4.0 | 0.010 | 0.059 | 0.610 | 0.014 | 1630 | 58.1 |
| 4.2 | 0.012 | 0.048 | 0.373 | 0.009 | 1280 | 45.9 |
| 4.4 | 0.019 | 0.076 | 0.540 | 0.013 | 1360 | 49 |
| 4.6 | 0.022 | 0.095 | 0.716 | 0.018 | 1640 | 59.1 |
| 4.8 | 0.023 | 0.101 | 0.825 | 0.020 | 1840 | 66.5 |
| 5.0 | 0.024 | 0.101 | 0.832 | 0.019 | 1880 | 67.6 |
| 5.2 | 0.023 | 0.085 | 0.754 | 0.016 | 1770 | 63.8 |
| 5.4 | 0.023 | 0.072 | 0.661 | 0.013 | 1650 | 59.5 |
| 5.6 | 0.033 | 0.076 | 0.671 | 0.012 | 1590 | 57.3 |
| 5.8 | 0.039 | 0.075 | 0.670 | 0.010 | 1510 | 55.1 |
| 6.0 | 0.047 | 0.065 | 0.547 | 0.008 | 1410 | 51.7 |
| 6.2 | 0.057 | 0.061 | 0.552 | 0.008 | 1360 | 50 |
| 6.4 | 0.064 | 0.053 | 0.537 | 0.007 | 1400 | 51.8 |
| 6.6 | 0.091 | 0.055 | 0.646 | 0.009 | 1510 | 56.1 |
| 6.8 | 0.102 | 0.052 | 0.700 | 0.009 | 1570 | 58.6 |
| 7.0 | 0.131 | 0.052 | 0.590 | 0.007 | 1510 | 57.3 |
| 7.2 | 0.160 | 0.053 | 0.571 | 0.006 | 1370 | 53.2 |
| 7.4 | 0.140 | 0.039 | 0.442 | 0.004 | 1200 | 47.7 |
| 7.6 | 0.166 | 0.039 | 0.388 | 0.003 | 1050 | 43 |
| 7.8 | 0.194 | 0.042 | 0.338 | 0.003 | 911 | 38.4 |
| 8.0 | 0.175 | 0.035 | 0.267 | 0.002 | 702 | 30.6 |
| 8.2 | 0.103 | 0.020 | 0.117 | 0.001 | 449 | 20.6 |
| 8.4 | 0.096 | 0.021 | 0.040 | 0.000 | 256 | 13.1 |
| 8.6 | 0.089 | 0.019 | 0.022 | 0.000 | 157 | 9.04 |
| 8.8 | 0.064 | 0.013 | 0.011 | 0.000 | 109 | 6.82 |
| 9.0 | 0.061 | 0.011 | 0.008 | 0.000 | 86.2 | 5.66 |
| 9.2 | 0.061 | 0.011 | 0.006 | 0.000 | 75 | 5.07 |
| 9.4 | 0.053 | 0.008 | 0.004 | 0.000 | 66.4 | 4.6 |
| 9.6 | 0.056 | 0.008 | 0.003 | 0.000 | 58.3 | 4.12 |
| 9.8 | 0.043 | 0.006 | 0.002 | 0.000 | 49.7 | 3.58 |
| 10.0 | 0.039 | 0.004 | 0.001 | 0.000 | 43.6 | 3.18 |
| 10.2 | 0.045 | 0.004 | 0.001 | 0.000 | 39.6 | 2.92 |
| 10.4 | 0.034 | 0.003 | 0.001 | 0.000 | 33.9 | 2.53 |
| 10.6 | 0.027 | 0.002 | 0.000 | 0.000 | 28.5 | 2.15 |
| 10.8 | 0.031 | 0.002 | 0.000 | 0.000 | 24.4 | 1.85 |
| 11.0 | 0.020 | 0.001 | 0.000 | 0.000 | 19.2 | 1.46 |
| 11.2 | 0.016 | 0.000 | 0.000 | 0.000 | 13.3 | 1.01 |
| 11.4 | 0.008 | 0.000 | 0.000 | 0.000 | 7.55 | 0.579 |

The peaks at 1.5 keV are below. A peak's place in LAK is the energy that has the same share of the electrons above it.

| Phase | Binding energy (eV) | In LAK (eV) | Height (b/eV per atom) | Made of |
| --- | --- | --- | --- | --- |
| Os | 3.6 ± 0.1 | 3.7 | 2400 | Os d 95% |
| Os | 4.9 ± 0.1 | 5.0 | 1880 | Os d 93% |
| Os | 6.8 ± 0.2 | 7.0 | 1570 | Os d 90% |

## Pd, a competing phase

In r²SCAN, on a 16×16×16 mesh, the Fermi level is at 8.3078 eV. The settings and the last cycles are below, and then, as a sample of VASP's projections, those of the highest filled band at the first k-point. The atoms are 1 Pd, in that order.

```
ENCUT = 500
ISMEAR = 0
SIGMA = 0.1
METAGGA = R2SCAN
LORBIT = 1
RWIGS = 1.39

       N       E                     dE             d eps       ncg     rms          rms(c)
DAV:   6    -0.214686018623E+02   -0.17363E-05   -0.52050E-06  7032   0.273E-02    0.128E-02
DAV:   7    -0.214686016174E+02    0.24494E-06   -0.62630E-08  3608   0.402E-03
   1 F= -.21468602E+02 E0= -.21463245E+02  d E =-.107127E-01

band    10 # energy    6.99071065 # occ.  2.00000000
ion      s     py     pz     px    dxy    dyz    dz2    dxz  x2-y2  fy3x2   fxyz   fyz2    fz3   fxz2   fzx2    fx3    tot
    1  0.000  0.000  0.000  0.000  0.000  0.000  0.428  0.000  0.529  0.000  0.000  0.000  0.000  0.000  0.000  0.000  0.957
```

In LAK, on a 16×16×16 mesh, the Fermi level is at 8.6541 eV. The settings and the last cycles are below, and then, as a sample of VASP's projections, those of the highest filled band at the first k-point. The atoms are 1 Pd, in that order.

```
ENCUT = 500
ISMEAR = 0
SIGMA = 0.1
METAGGA = LAK
LORBIT = 1
RWIGS = 1.39

       N       E                     dE             d eps       ncg     rms          rms(c)
DAV:   7     0.259296568523E+02   -0.10059E-05   -0.47115E-07  4328   0.119E-02    0.766E-03
DAV:   8     0.259296578215E+02    0.96920E-06   -0.46538E-07  4048   0.107E-02
   1 F= 0.25929658E+02 E0= 0.25934824E+02  d E =-.103333E-01

band    10 # energy    7.32016420 # occ.  2.00000000
ion      s     py     pz     px    dxy    dyz    dz2    dxz  x2-y2  fy3x2   fxyz   fyz2    fz3   fxz2   fzx2    fx3    tot
    1  0.000  0.000  0.000  0.000  0.000  0.000  0.025  0.000  0.933  0.000  0.000  0.000  0.000  0.000  0.000  0.000  0.958
```

The filled states of r²SCAN, per eV and atom, summed from VASP's projections with a Gaussian of standard deviation 0.15 eV, and the two spectra in barns per eV and atom, are below. Rows with next to no filled states are left out.

| Binding energy (eV) | Pd s | Pd p | Pd d | Pd f | At 1.5 keV | At 6 keV |
| --- | --- | --- | --- | --- | --- | --- |
| -0.4 | 0.000 | 0.000 | 0.014 | 0.000 | 260 | 2.93 |
| -0.2 | 0.001 | 0.002 | 0.246 | 0.001 | 899 | 10.1 |
| 0.0 | 0.004 | 0.007 | 1.153 | 0.003 | 1930 | 21.7 |
| 0.2 | 0.005 | 0.012 | 1.835 | 0.006 | 2770 | 31.4 |
| 0.4 | 0.010 | 0.019 | 1.756 | 0.008 | 3010 | 34.4 |
| 0.6 | 0.018 | 0.033 | 1.519 | 0.008 | 2850 | 33.1 |
| 0.8 | 0.019 | 0.037 | 1.368 | 0.009 | 2710 | 31.8 |
| 1.0 | 0.014 | 0.036 | 1.522 | 0.011 | 2740 | 32.1 |
| 1.2 | 0.015 | 0.038 | 1.466 | 0.010 | 2860 | 33.6 |
| 1.4 | 0.018 | 0.050 | 1.739 | 0.013 | 3000 | 35.3 |
| 1.6 | 0.017 | 0.051 | 1.688 | 0.012 | 2960 | 35.2 |
| 1.8 | 0.023 | 0.056 | 1.397 | 0.010 | 2790 | 33.8 |
| 2.0 | 0.030 | 0.077 | 1.437 | 0.011 | 2740 | 33.6 |
| 2.2 | 0.028 | 0.074 | 1.431 | 0.010 | 2930 | 35.9 |
| 2.4 | 0.027 | 0.073 | 1.759 | 0.011 | 3350 | 40.9 |
| 2.6 | 0.041 | 0.093 | 2.277 | 0.012 | 3700 | 45.2 |
| 2.8 | 0.046 | 0.088 | 2.006 | 0.011 | 3570 | 43.7 |
| 3.0 | 0.035 | 0.073 | 1.584 | 0.009 | 3100 | 38.1 |
| 3.2 | 0.027 | 0.057 | 1.362 | 0.008 | 2700 | 33.1 |
| 3.4 | 0.025 | 0.056 | 1.334 | 0.009 | 2500 | 30.6 |
| 3.6 | 0.023 | 0.063 | 1.284 | 0.008 | 2390 | 29.5 |
| 3.8 | 0.025 | 0.068 | 1.225 | 0.007 | 2300 | 28.7 |
| 4.0 | 0.036 | 0.062 | 1.134 | 0.006 | 2270 | 28.8 |
| 4.2 | 0.054 | 0.057 | 1.205 | 0.006 | 2400 | 31.3 |
| 4.4 | 0.098 | 0.062 | 1.424 | 0.007 | 2670 | 36 |
| 4.6 | 0.158 | 0.065 | 1.599 | 0.007 | 2840 | 39.8 |
| 4.8 | 0.193 | 0.058 | 1.491 | 0.006 | 2660 | 39 |
| 5.0 | 0.197 | 0.043 | 1.110 | 0.003 | 2140 | 32.9 |
| 5.2 | 0.164 | 0.027 | 0.705 | 0.002 | 1450 | 23.7 |
| 5.4 | 0.105 | 0.015 | 0.307 | 0.001 | 800 | 14.6 |
| 5.6 | 0.083 | 0.012 | 0.074 | 0.000 | 357 | 8.05 |
| 5.8 | 0.055 | 0.007 | 0.012 | 0.000 | 140 | 4.58 |
| 6.0 | 0.046 | 0.005 | 0.003 | 0.000 | 65.6 | 3.15 |
| 6.2 | 0.049 | 0.004 | 0.002 | 0.000 | 44.8 | 2.59 |
| 6.4 | 0.035 | 0.003 | 0.001 | 0.000 | 34.8 | 2.13 |
| 6.6 | 0.032 | 0.002 | 0.000 | 0.000 | 26.8 | 1.7 |
| 6.8 | 0.024 | 0.001 | 0.000 | 0.000 | 19.6 | 1.27 |
| 7.0 | 0.014 | 0.000 | 0.000 | 0.000 | 12.1 | 0.795 |

The peaks at 1.5 keV are below. A peak's place in LAK is the energy that has the same share of the electrons above it.

| Phase | Binding energy (eV) | In LAK (eV) | Height (b/eV per atom) | Made of |
| --- | --- | --- | --- | --- |
| Pd | 0.4 ± <0.1 | 0.4 | 3010 | Pd d 99% |
| Pd | 1.5 ± <0.1 | 1.5 | 3010 | Pd d 98% |
| Pd | 2.6 ± 0.1 | 2.5 | 3700 | Pd d 97% |
| Pd | 4.6 ± 0.1 | 4.5 | 2840 | Pd d 94% |

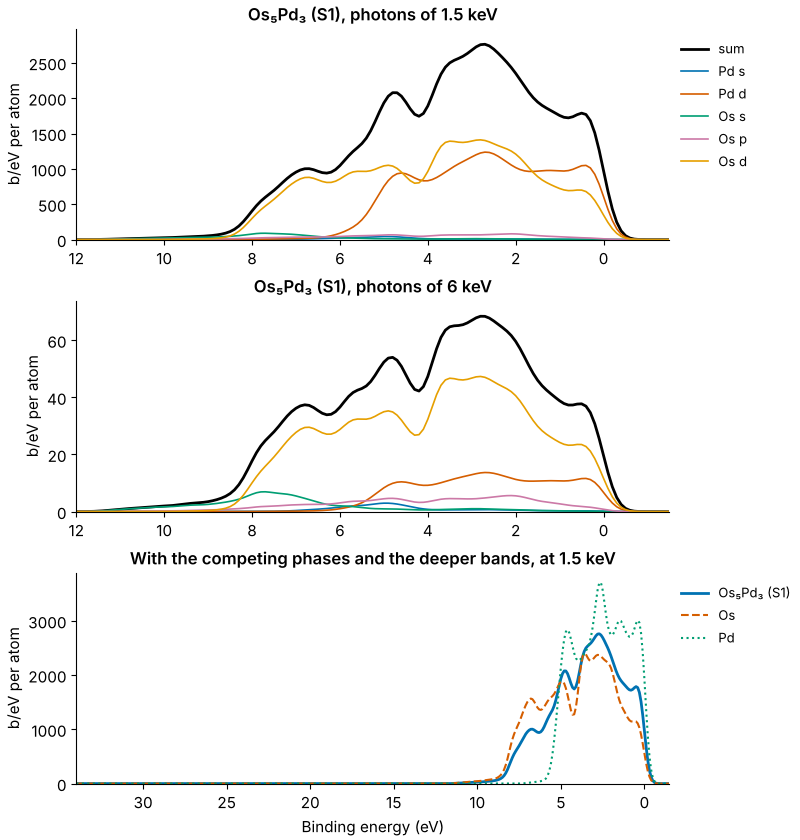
The valence photoemission of Os5Pd3 (S1) in r²SCAN without spin–orbit coupling, by orbital at two photon energies, and beside its competing phases. Each crystal's energies are counted from its own valence top, or Fermi level if it has no gap, and lines are drawn 0.6 eV wide. The first two panels are scaled to the upper band, so a deeper peak may run off them.

## Wall times

Each is the whole time from the start to the converged result. Like runs can differ several times over from one machine to another.

```
VASP, r²SCAN, valence states, Os5Pd3 (S1), 16 atoms, 500 eV, 16×16×1 k-points: 138.9 min on 16 virtual CPU cores (AMD EPYC)
VASP, LAK, valence states, Os5Pd3 (S1), 16 atoms, 500 eV, 16×16×1 k-points: 153.5 min on 16 virtual CPU cores (AMD EPYC)
VASP, r²SCAN, valence states, Os, 2 atoms, 500 eV, 16×16×9 k-points: 0.30 min on 16 virtual CPU cores (AMD EPYC)
VASP, LAK, valence states, Os, 2 atoms, 500 eV, 16×16×9 k-points: 0.33 min on 16 virtual CPU cores (Intel(R) Xeon(R) Processor)
VASP, r²SCAN, valence states, Pd, 1 atoms, 500 eV, 16×16×16 k-points: 0.28 min on 16 virtual CPU cores (AMD EPYC)
VASP, LAK, valence states, Pd, 1 atoms, 500 eV, 16×16×16 k-points: 0.33 min on 16 virtual CPU cores (AMD EPYC)
```
